# Growing a film: the amorphous limit and substrates: TbPrHf2F14, polymorph S42

The nominal charges in TbPrHf2F14 are Tb +3, Pr +3, Hf +4 and F -1.

Five copies of S1, of 108 atoms each, were melted in the learned potential at 2500 K, which is superheated and no melting point, and held there for 8 ps. Each liquid was relaxed as it stood, and also cooled from 1875 to 500 K at 43 K/ps and then relaxed.

To melt it, the crystal was expanded and heated in steps. The slowest element's mean square displacement in each step, as the median of the five, and then in each held liquid over its second half:
```
1200 K  0.27 Å²
1600 K  1.11 Å²
2000 K  2.01 Å²
2500 K  5.29 Å²
in the liquids: 5.5 14.6 9.1 12.9 11.3 Å²
```

Energies in meV/atom at 0 K. Strongest Bragg peak (S1 has 0.61; above 0.5 not counted as a glass). Share of the nominal anions bonded to another one.
```
melt  quench   E - E(S1)  V/V(S1)  Bragg peak  paired anions
   1  at once     +111.1     1.00        0.10           0.00
   2  at once      +82.8     0.95        0.11           0.00
   3  at once     +105.7     0.93        0.12           0.00
   4  at once      +80.6     0.94        0.15           0.00
   5  at once      +83.6     0.95        0.13           0.00
   1  cooled       +59.6     0.93        0.11           0.00
   2  cooled       +78.7     0.99        0.12           0.00
   3  cooled       +70.4     0.95        0.12           0.00
   4  cooled       +54.6     0.91        0.10           0.00
   5  cooled       +59.3     0.95        0.13           0.00
at once: 5 glasses, lowest +80.6, mean +92.8, standard deviation 14.4
cooled: 5 glasses, lowest +54.6, mean +64.5, standard deviation 9.8
```

The samples are small and were cooled in picoseconds, so a real amorphous film would lie lower, and the limit is an upper bound. The standard deviation is between melts, and leaves out the error of the potential. Only lattices were compared, with nothing calculated of the interface or of reactions at it. Matches in large cells often arise by chance.

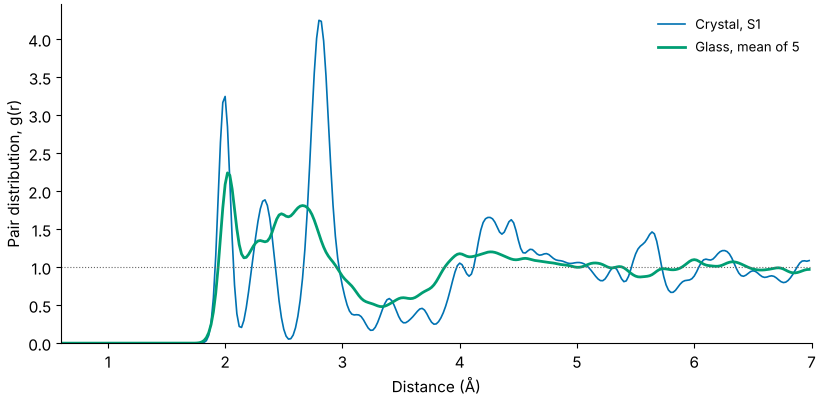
The pair distribution of all atoms in S1 and in the cooled glasses, broadened by 0.05 Å.

Each close polymorph's matches follow. Planes are indexed in the conventional cell on the first line, and a positive strain stretches the film.

```
S42: C2, a b c 19.929 4.698 12.812, angles 90.0 129.8 90.0, from DFT
substrate  face        film plane  cells, film:substrate  area (Å²)  film's strains (%)
Pt         (1 1 1)     (0 0 1)                       1:7       46.8  +2.41 -2.43
CdTe       (1 1 0)     (1 0 0)                       1:2       60.2  +1.83 -1.83
Al2O3      (0 1 -1 2)  (1 0 -1)                      1:3       72.9  +1.09 +0.27
substrates that match: 3 of 29
```

```
S48: P1, a b c 4.702 10.095 10.279, angles 77.4 78.2 79.0, from DFT
substrate  face        film plane  cells, film:substrate  area (Å²)  film's strains (%)
CdTe       (1 1 0)     (0 1 1)                       1:2       60.2  +2.57 -1.99
Al2O3      (1 0 -1 0)  (0 1 1)                       1:1       61.6  +2.21 +0.60
Pt         (1 1 1)     (0 2 1)                      1:15      100.2  +2.35 +0.63
MgO        (0 0 1)     (0 1 0)                      2:11       96.4  +2.75 -0.83
substrates that match: 4 of 29
```

```
S51: P1, a b c 4.677 10.125 10.352, angles 76.8 77.1 77.8, from DFT
substrate  face        film plane  cells, film:substrate  area (Å²)  film's strains (%)
CdTe       (1 1 0)     (0 1 1)                       1:2       60.2  +2.75 -1.49
Al2O3      (0 1 -1 2)  (0 1 -1)                      1:3       72.9  +1.80 -0.71
Pt         (1 1 1)     (0 2 1)                      1:15      100.2  +2.95 +0.54
MgF2       (1 1 0)     (0 1 1)                       2:6      118.1  +2.33 -2.91
substrates that match: 4 of 29
```

```
F2: C2/c, a b c 18.972 5.394 12.447, angles 90.0 129.0 90.0, from DFT, at this ordering's positions with shared sites taken as one
substrate  face        film plane  cells, film:substrate  area (Å²)  film's strains (%)
AlN        (0 0 0 1)   (1 0 0)                       1:8       66.6  -0.33 -0.41
SiC        (0 0 0 1)   (1 0 0)                       1:8       65.5  -1.21 -1.29
CaF2       (1 1 0)     (0 0 1)                       2:5      103.6  +0.87 +0.35
Si         (1 1 0)     (0 0 1)                       2:5      104.4  +1.27 +0.75
GaP        (1 1 0)     (0 0 1)                       2:5      104.6  +1.36 +0.84
MgO        (1 1 1)     (2 0 -1)                     2:14      106.3  +1.79 -1.44
substrates that match: 10 of 29, the first 6 shown
```

```
F1: P2_1/c, a b c 9.097 5.627 12.283, angles 90.0 118.1 90.0, from DFT, at this ordering's positions with shared sites taken as one
substrate  face        film plane  cells, film:substrate  area (Å²)  film's strains (%)
GaAs       (0 0 1)     (1 0 -1)                      1:4       63.8  +0.39 -0.27
Ge         (0 0 1)     (1 0 -1)                      1:4       63.9  +0.48 -0.19
KTaO3      (0 0 1)     (1 0 -1)                      1:4       63.4  +0.07 -0.59
LiF        (0 0 1)     (1 0 -1)                      1:8       63.3  -0.05 -0.71
MgAl2O4    (0 0 1)     (1 0 -1)                      1:2       65.0  +1.33 +0.66
NaCl       (0 0 1)     (1 0 -1)                      1:4       61.6  -1.36 -2.01
substrates that match: 10 of 29, the first 6 shown
```

```
S19: P2_1, a b c 9.223 5.681 11.277, angles 90.0 107.2 90.0, from DFT, at this ordering's positions with shared sites taken as one
substrate  face        film plane  cells, film:substrate  area (Å²)  film's strains (%)
Ge         (0 0 1)     (1 0 0)                       1:4       63.9  +0.27 -0.47
GaAs       (0 0 1)     (1 0 0)                       1:4       63.8  +0.19 -0.55
KTaO3      (0 0 1)     (1 0 0)                       1:4       63.4  -0.13 -0.87
LiF        (0 0 1)     (1 0 0)                       1:8       63.3  -0.25 -0.99
MgAl2O4    (0 0 1)     (1 0 0)                       1:2       65.0  +1.13 +0.38
NaCl       (0 0 1)     (1 0 0)                       1:4       61.6  -1.55 -2.28
substrates that match: 10 of 29, the first 6 shown
```

```
S55: P1, a b c 5.599 8.218 18.508, angles 77.3 89.4 89.0, from DFT
substrate  face        film plane  cells, film:substrate  area (Å²)  film's strains (%)
MgAl2O4    (1 1 0)     (0 0 1)                       1:1       46.0  +2.06 -2.07
Ge         (1 1 0)     (0 0 1)                       1:2       45.2  +1.19 -2.90
GaAs       (1 1 0)     (0 0 1)                       1:2       45.1  +1.11 -2.98
LiF        (0 0 1)     (0 0 1)                       1:6       47.5  +2.99 +0.13
SiC        (0 0 0 1)   (0 0 1)                      2:11       90.0  +0.63 -2.79
NaCl       (0 0 1)     (0 0 1)                       2:6       92.4  +1.65 -1.17
substrates that match: 12 of 29, the first 6 shown
```

```
S52: P1, a b c 5.582 11.329 13.264, angles 97.6 90.8 90.8, from DFT
substrate  face        film plane  cells, film:substrate  area (Å²)  film's strains (%)
LiF        (0 0 1)     (0 0 1)                       1:8       63.3  +1.05 -0.98
KTaO3      (0 0 1)     (0 0 1)                       1:4       63.4  +1.17 -0.86
GaAs       (0 0 1)     (0 0 1)                       1:4       63.8  +1.50 -0.54
Ge         (0 0 1)     (0 0 1)                       1:4       63.9  +1.58 -0.46
NaCl       (0 0 1)     (0 0 1)                       1:4       61.6  -0.27 -2.27
MgAl2O4    (0 0 1)     (0 0 1)                       1:2       65.0  +2.45 +0.39
substrates that match: 10 of 29, the first 6 shown
```

```
S54: C2, a b c 8.334 8.340 16.363, angles 90.0 98.8 90.0, from DFT
substrate  face        film plane  cells, film:substrate  area (Å²)  film's strains (%)
InP        (0 0 1)     (0 0 1)                       1:2       34.7  -0.11 -0.18
MgO        (0 0 1)     (0 0 1)                       1:4       35.1  +0.47 +0.40
LiF        (0 0 1)     (0 0 1)                       2:9       71.2  +1.23 +1.16
CaF2       (0 0 1)     (0 0 1)                       2:5       73.2  +2.69 +2.62
Au         (1 1 1)     (1 1 1)                      1:14      102.1  -0.85 -2.43
substrates that match: 5 of 29
```

Those substrates' conventional cells, in Å, as relaxed in r²SCAN+rVV10:
```
Pt       Fm-3m     3.929 3.929 3.929
CdTe     F-43m     6.523 6.523 6.523
Al2O3    R-3c      4.750 4.750 12.962
MgO      Fm-3m     4.187 4.187 4.187
MgF2     P4_2/mnm  4.595 4.595 3.030
AlN      P6_3mc    3.101 3.101 4.969
SiC      P6_3mc    3.074 3.074 10.063
CaF2     Fm-3m     5.413 5.413 5.413
Si       Fd-3m     5.434 5.434 5.434
GaP      F-43m     5.439 5.439 5.439
GaAs     F-43m     5.649 5.649 5.649
Ge       Fd-3m     5.654 5.654 5.654
KTaO3    Pm-3m     3.982 3.982 3.982
LiF      Fm-3m     3.977 3.977 3.977
MgAl2O4  Fd-3m     8.064 8.064 8.064
NaCl     Fm-3m     5.551 5.551 5.551
InP      F-43m     5.887 5.887 5.887
Au       Fm-3m     4.103 4.103 4.103
```
